# Photoelasticity: FeCuNiO3, polymorph F1

The nominal charges in FeCuNiO3 are Fe +2, Cu +2, Ni +2 and O -2.

## Ordering F1-4 (P1)

It stands for 65% of the polymorph at 300 K. Its modes are its own, so what follows isn't averaged with other orderings.

The modes are from r²SCAN+rVV10 with a Hubbard U of 9.79 eV on Cu, 3.96 eV on Fe and 4.46 eV on Ni, and the response to a field from HSE06, in our DFT code. The log of the vibrations tells of the spins and the U.

A strain changes the refractive indices. The photoelastic tensor p is the slope of the inverse of ε∞ against the strain.

The relaxed cell was strained in each of the six ways, in both senses, with the atoms held at their fractional places. The stress in GPa, positive in tension, and the forces in eV/Å are from r²SCAN+rVV10 with a Hubbard U of 9.79 eV on Cu, 3.96 eV on Fe and 4.46 eV on Ni on a mesh of 5×5×2 k-points. ε∞ is from HSE06 on a mesh of 3×3×1. Shears are engineering strains, and tensors are listed as xx, yy, zz, yz, xz and xy. Our DFT code returned:

```
strain xx +1%
stress 2.8048 1.1045 0.9703 -0.0036 0.1227 0.0061
ε∞ 5.977389 6.024401 5.249454 0.000047 -0.025033 -0.021852
O1 -0.00763 0.00457 -0.00651
O2 -0.02002 0.02167 -0.10042
O3 0.06790 -0.01930 0.10251
O4 0.02433 -0.00632 0.00566
O5 0.01789 0.00012 0.09551
O6 -0.01996 -0.00004 -0.09706
O7 -0.00149 0.00429 -0.00095
O8 -0.06907 -0.01563 -0.10192
O9 0.02117 0.02034 0.09894
O10 0.00185 0.00306 0.00248
O11 0.02029 -0.00081 0.09716
O12 -0.01806 0.00096 -0.09531
O13 -0.02800 -0.00457 -0.01168
O14 -0.07211 -0.01506 -0.10323
O15 0.07116 -0.01853 0.10344
O16 0.02736 -0.00465 0.01068
O17 0.01888 -0.00018 0.09685
O18 -0.01894 0.00037 -0.09671
O19 -0.02367 -0.00538 -0.00618
O20 -0.01952 0.02089 -0.09940
O21 0.02062 0.01919 0.09830
O22 0.00626 0.00370 0.00745
O23 0.01894 -0.00050 0.09591
O24 -0.01883 0.00053 -0.09581
Fe1 0.06936 -0.00458 0.06289
Fe2 -0.06221 0.00132 -0.06027
Fe3 -0.00085 -0.00002 0.00080
Fe4 0.06486 -0.00394 0.05730
Fe5 0.00000 0.00017 0.00001
Fe6 -0.06710 0.00013 -0.06537
Fe7 -0.00003 -0.00017 -0.00015
Fe8 0.00110 0.00000 -0.00077
Ni1 -0.00814 0.00008 -0.01241
Ni2 -0.04764 0.00051 -0.03741
Ni3 0.00831 -0.00035 0.01246
Ni4 0.04735 -0.00103 0.04425
Ni5 -0.00046 -0.00040 -0.00041
Ni6 0.04547 -0.00040 0.04045
Ni7 -0.04999 0.00006 -0.04088
Ni8 0.00103 -0.00023 0.00049
Cu1 0.00006 0.00019 0.00170
Cu2 0.00122 0.00019 0.00304
Cu3 -0.00178 0.00008 -0.00386
Cu4 0.00026 -0.00031 -0.00123
Cu5 -0.00106 -0.00016 -0.00404
Cu6 0.00062 0.00013 0.00327
Cu7 0.00043 0.00040 0.00173
Cu8 -0.00021 -0.00023 -0.00132

strain xx -1%
stress -2.9722 -1.1666 -1.0428 0.0051 -0.1971 -0.0075
ε∞ 5.995262 6.064672 5.281129 0.000059 -0.001540 -0.022283
O1 0.00855 -0.00498 0.00737
O2 0.02813 -0.02176 0.10594
O3 -0.07946 0.01900 -0.10932
O4 -0.02587 0.00664 -0.00681
O5 -0.02485 0.00027 -0.10179
O6 0.02777 -0.00051 0.10355
O7 0.00210 -0.00496 0.00135
O8 0.08120 0.01556 0.10913
O9 -0.02981 -0.02069 -0.10441
O10 -0.00218 -0.00357 -0.00290
O11 -0.02740 0.00035 -0.10369
O12 0.02484 -0.00013 0.10165
O13 0.02993 0.00559 0.01321
O14 0.08351 0.01545 0.11023
O15 -0.08242 0.01827 -0.11014
O16 -0.02917 0.00508 -0.01213
O17 -0.02657 -0.00006 -0.10296
O18 0.02708 -0.00104 0.10290
O19 0.02542 0.00654 0.00732
O20 0.02735 -0.02129 0.10489
O21 -0.02888 -0.01944 -0.10365
O22 -0.00717 -0.00423 -0.00834
O23 -0.02625 0.00076 -0.10249
O24 0.02612 0.00040 0.10231
Fe1 -0.07838 0.00470 -0.06802
Fe2 0.07062 -0.00118 0.06530
Fe3 0.00094 -0.00012 -0.00128
Fe4 -0.07399 0.00397 -0.06226
Fe5 -0.00011 -0.00013 0.00013
Fe6 0.07571 -0.00047 0.07076
Fe7 0.00005 0.00011 -0.00008
Fe8 -0.00127 0.00009 0.00117
Ni1 0.00865 -0.00018 0.01263
Ni2 0.05304 -0.00055 0.04081
Ni3 -0.00891 0.00031 -0.01292
Ni4 -0.05292 0.00083 -0.04805
Ni5 0.00053 0.00020 0.00027
Ni6 -0.05080 0.00046 -0.04423
Ni7 0.05586 -0.00016 0.04434
Ni8 -0.00115 0.00036 -0.00062
Cu1 -0.00033 -0.00090 -0.00168
Cu2 -0.00166 0.00170 -0.00312
Cu3 0.00108 0.00072 0.00396
Cu4 0.00084 -0.00102 0.00124
Cu5 0.00187 0.00016 0.00408
Cu6 -0.00207 0.00159 -0.00329
Cu7 -0.00015 -0.00056 -0.00167
Cu8 0.00055 -0.00102 0.00134

strain yy +1%
stress 1.1103 2.7996 0.9840 -0.0052 -0.1445 -0.0039
ε∞ 5.968826 6.036588 5.250655 -0.000136 -0.002587 -0.021093
O1 0.01918 0.01966 -0.00758
O2 0.06024 0.05114 -0.11159
O3 -0.03897 -0.04052 0.10230
O4 -0.01132 -0.02099 0.00682
O5 -0.01921 -0.00044 0.09694
O6 0.02047 0.00030 -0.09593
O7 0.01849 0.01466 -0.00171
O8 0.04114 -0.04464 -0.10007
O9 -0.06265 0.05051 0.10898
O10 -0.01755 0.01916 -0.00013
O11 -0.02009 -0.00123 0.09584
O12 0.01927 0.00138 -0.09660
O13 0.01394 -0.01538 -0.01107
O14 0.03966 -0.04152 -0.09993
O15 -0.03728 -0.03722 0.10199
O16 -0.01390 -0.01426 0.01332
O17 -0.02041 0.00030 0.09567
O18 0.02067 0.00155 -0.09565
O19 0.01184 -0.02325 -0.00487
O20 0.05979 0.04759 -0.11107
O21 -0.06202 0.04670 0.10894
O22 -0.01890 0.02253 0.00626
O23 -0.01930 -0.00194 0.09711
O24 0.01937 0.00011 -0.09684
Fe1 -0.08297 -0.01504 0.06670
Fe2 0.07548 -0.01846 -0.06158
Fe3 -0.00003 -0.00027 0.00036
Fe4 -0.08013 -0.01371 0.06077
Fe5 -0.00026 -0.00146 0.00011
Fe6 0.07832 -0.02094 -0.06662
Fe7 0.00016 0.00146 -0.00017
Fe8 -0.00023 0.00019 -0.00043
Ni1 0.00399 0.00158 -0.00926
Ni2 0.04510 0.00615 -0.04403
Ni3 -0.00410 -0.00156 0.00890
Ni4 -0.04327 0.01097 0.04782
Ni5 -0.00034 0.00619 -0.00034
Ni6 -0.04123 0.01084 0.04409
Ni7 0.04714 0.00591 -0.04723
Ni8 0.00023 -0.00911 0.00019
Cu1 0.00039 0.00146 -0.00229
Cu2 -0.00067 0.00002 -0.00063
Cu3 0.00033 -0.00074 0.00012
Cu4 -0.00023 0.00091 0.00264
Cu5 0.00098 -0.00107 0.00039
Cu6 -0.00121 -0.00009 -0.00089
Cu7 0.00062 0.00172 -0.00251
Cu8 -0.00060 0.00104 0.00280

strain yy -1%
stress -1.1605 -2.9784 -1.0575 0.0065 0.1947 0.0034
ε∞ 6.003392 6.052828 5.279883 0.000254 -0.024226 -0.023016
O1 -0.02005 -0.02034 0.00890
O2 -0.06794 -0.05362 0.11874
O3 0.04654 0.04199 -0.10843
O4 0.01200 0.02169 -0.00765
O5 0.02513 0.00080 -0.10324
O6 -0.02583 -0.00082 0.10241
O7 -0.01909 -0.01548 0.00278
O8 -0.04849 0.04709 0.10643
O9 0.07001 -0.05315 -0.11599
O10 0.01836 -0.02012 -0.00071
O11 0.02615 0.00083 -0.10233
O12 -0.02540 -0.00062 0.10295
O13 -0.01468 0.01658 0.01200
O14 -0.04786 0.04427 0.10591
O15 0.04529 0.03853 -0.10786
O16 0.01483 0.01501 -0.01439
O17 0.02577 -0.00056 -0.10178
O18 -0.02561 -0.00227 0.10183
O19 -0.01223 0.02475 0.00554
O20 -0.06771 -0.05025 0.11827
O21 0.06968 -0.04910 -0.11590
O22 0.01971 -0.02353 -0.00747
O23 0.02500 0.00225 -0.10368
O24 -0.02509 0.00081 0.10332
Fe1 0.08934 0.01533 -0.07268
Fe2 -0.08131 0.01935 0.06721
Fe3 -0.00027 0.00015 -0.00081
Fe4 0.08583 0.01391 -0.06669
Fe5 0.00019 0.00140 0.00002
Fe6 -0.08464 0.02138 0.07247
Fe7 -0.00019 -0.00141 -0.00006
Fe8 0.00048 -0.00011 0.00081
Ni1 -0.00394 -0.00174 0.00909
Ni2 -0.04875 -0.00635 0.04779
Ni3 0.00395 0.00161 -0.00892
Ni4 0.04664 -0.01156 -0.05145
Ni5 0.00030 -0.00668 0.00015
Ni6 0.04460 -0.01117 -0.04778
Ni7 -0.05063 -0.00615 0.05098
Ni8 -0.00022 0.00961 -0.00025
Cu1 -0.00068 -0.00209 0.00240
Cu2 0.00018 0.00177 0.00063
Cu3 -0.00102 0.00149 -0.00011
Cu4 0.00139 -0.00213 -0.00271
Cu5 -0.00013 0.00105 -0.00045
Cu6 -0.00032 0.00174 0.00095
Cu7 -0.00037 -0.00183 0.00266
Cu8 0.00098 -0.00220 -0.00286

strain zz +1%
stress 0.9732 0.9872 3.9677 -0.0030 -0.0021 -0.0059
ε∞ 5.948629 6.004297 5.265189 -0.000797 -0.013351 -0.021114
O1 0.00247 -0.00224 0.02074
O2 0.01009 0.01390 0.08340
O3 0.00665 -0.00995 -0.06253
O4 0.00175 0.00086 -0.00359
O5 0.00013 0.00120 -0.03895
O6 -0.00031 -0.00104 0.04633
O7 0.00121 0.00143 0.02380
O8 -0.00623 -0.00955 0.06064
O9 -0.00971 0.01523 -0.08024
O10 -0.00139 0.00629 -0.02752
O11 0.00026 -0.00171 -0.04679
O12 -0.00016 0.00150 0.03848
O13 0.00085 -0.00221 0.00379
O14 -0.00624 -0.01126 0.05932
O15 0.00619 -0.01185 -0.06116
O16 -0.00098 -0.00165 -0.00075
O17 -0.00091 0.00006 -0.04637
O18 0.00063 0.00034 0.04610
O19 -0.00144 0.00013 0.00720
O20 0.00869 0.01467 0.08435
O21 -0.00848 0.01635 -0.08115
O22 -0.00294 0.00194 -0.02507
O23 0.00109 -0.00049 -0.03908
O24 -0.00092 0.00024 0.03835
Fe1 -0.00485 -0.00597 -0.01194
Fe2 0.00559 -0.00899 0.01795
Fe3 0.00051 0.00001 0.00135
Fe4 -0.00517 -0.00540 -0.01681
Fe5 -0.00001 0.00097 -0.00007
Fe6 0.00523 -0.01015 0.01398
Fe7 -0.00003 -0.00098 0.00005
Fe8 -0.00051 -0.00011 -0.00146
Ni1 0.00196 0.00028 -0.01552
Ni2 -0.00126 0.00188 0.01576
Ni3 -0.00206 -0.00070 0.01585
Ni4 0.00079 0.00368 -0.01628
Ni5 -0.00020 -0.00434 -0.00036
Ni6 0.00104 0.00333 -0.01914
Ni7 -0.00121 0.00203 0.01312
Ni8 0.00026 0.00297 0.00091
Cu1 0.00173 0.00354 -0.00715
Cu2 0.00200 -0.00322 -0.01046
Cu3 -0.00252 -0.00365 0.01310
Cu4 -0.00153 0.00302 0.00618
Cu5 -0.00191 -0.00381 0.01370
Cu6 0.00166 -0.00307 -0.01115
Cu7 0.00207 0.00376 -0.00826
Cu8 -0.00196 0.00289 0.00731

strain zz -1%
stress -1.0392 -1.0539 -4.2301 0.0043 0.0001 0.0058
ε∞ 6.025710 6.086105 5.269582 0.000973 -0.013132 -0.022977
O1 -0.00302 0.00173 -0.02149
O2 -0.01063 -0.01345 -0.10595
O3 -0.00614 0.00869 0.08407
O4 -0.00212 -0.00029 0.00363
O5 0.00057 -0.00079 0.05890
O6 0.00034 0.00044 -0.06677
O7 -0.00171 -0.00218 -0.02447
O8 0.00607 0.00917 -0.08166
O9 0.00974 -0.01523 0.10253
O10 0.00212 -0.00736 0.02832
O11 0.00049 0.00121 0.06724
O12 -0.00076 -0.00059 -0.05830
O13 -0.00028 0.00350 -0.00407
O14 0.00514 0.01147 -0.08055
O15 -0.00509 0.01077 0.08279
O16 0.00063 0.00232 0.00098
O17 0.00095 -0.00038 0.06714
O18 -0.00019 -0.00109 -0.06679
O19 0.00214 0.00138 -0.00742
O20 -0.00938 -0.01461 -0.10700
O21 0.00879 -0.01638 0.10365
O22 0.00340 -0.00297 0.02594
O23 -0.00066 0.00080 0.05883
O24 0.00044 0.00078 -0.05811
Fe1 0.00492 0.00568 0.01422
Fe2 -0.00561 0.00971 -0.02035
Fe3 -0.00057 -0.00015 -0.00205
Fe4 0.00476 0.00502 0.01902
Fe5 -0.00009 -0.00097 0.00023
Fe6 -0.00554 0.01038 -0.01627
Fe7 0.00004 0.00095 -0.00030
Fe8 0.00051 0.00022 0.00211
Ni1 -0.00205 -0.00034 0.01587
Ni2 0.00113 -0.00173 -0.01670
Ni3 0.00208 0.00068 -0.01642
Ni4 -0.00081 -0.00403 0.01740
Ni5 0.00018 0.00432 0.00015
Ni6 -0.00101 -0.00337 0.02015
Ni7 0.00130 -0.00201 -0.01412
Ni8 -0.00027 -0.00298 -0.00097
Cu1 -0.00219 -0.00476 0.00791
Cu2 -0.00281 0.00574 0.01125
Cu3 0.00213 0.00504 -0.01415
Cu4 0.00291 -0.00487 -0.00677
Cu5 0.00308 0.00434 -0.01485
Cu6 -0.00354 0.00537 0.01204
Cu7 -0.00201 -0.00440 0.00916
Cu8 0.00256 -0.00462 -0.00798

strain yz +2%
stress -0.0446 -0.0841 -0.0715 1.6355 0.0145 -0.3387
ε∞ 5.984476 6.038449 5.261222 0.001024 -0.013775 0.008018
O1 0.00151 -0.02559 0.00332
O2 -0.02080 -0.19655 0.02110
O3 0.01322 0.17745 -0.01237
O4 -0.00315 0.02004 -0.00460
O5 0.00370 0.16485 -0.00961
O6 -0.00324 -0.16736 0.01000
O7 0.00224 -0.01972 0.00774
O8 0.01623 -0.17458 -0.00219
O9 -0.01852 0.19851 0.01019
O10 0.00460 0.01382 0.01472
O11 0.00315 0.16673 -0.00816
O12 -0.00336 -0.16429 0.00685
O13 -0.00490 -0.02330 -0.01179
O14 0.01313 -0.17319 -0.00525
O15 0.01053 0.17628 -0.01534
O16 -0.00426 0.02788 -0.00438
O17 0.00260 0.16594 -0.00582
O18 -0.00322 -0.16658 0.01189
O19 -0.00235 -0.01602 -0.01155
O20 -0.01900 -0.19811 0.02268
O21 -0.01616 0.19984 0.01204
O22 0.00532 0.02113 0.01036
O23 0.00384 0.16564 -0.01192
O24 -0.00290 -0.16486 0.00503
Fe1 0.00664 0.13822 -0.00599
Fe2 0.00650 -0.12950 -0.01300
Fe3 0.00015 0.00126 -0.00023
Fe4 0.00392 0.13087 -0.00458
Fe5 -0.00005 0.00024 0.00177
Fe6 0.00892 -0.13630 -0.01537
Fe7 -0.00002 -0.00012 -0.00117
Fe8 -0.00003 -0.00106 0.00070
Ni1 -0.00152 -0.00499 0.00136
Ni2 0.00169 -0.07501 0.00049
Ni3 0.00213 0.00462 -0.00241
Ni4 -0.00335 0.07480 0.00667
Ni5 -0.01373 -0.00003 -0.01439
Ni6 -0.00325 0.06932 0.00588
Ni7 0.00131 -0.08052 0.00043
Ni8 0.01500 0.00033 0.01070
Cu1 -0.00193 -0.00264 0.01609
Cu2 0.00073 0.00046 -0.01777
Cu3 0.00139 0.00074 -0.01676
Cu4 -0.00153 0.00159 0.01618
Cu5 0.00183 0.00074 -0.01523
Cu6 -0.00013 -0.00003 -0.01660
Cu7 -0.00135 -0.00266 0.01502
Cu8 -0.00160 0.00191 0.01529

strain yz -2%
stress -0.0274 -0.0608 -0.0569 -1.6336 0.0218 0.3379
ε∞ 5.987406 6.039522 5.263714 -0.000851 -0.011400 -0.052091
O1 -0.00506 0.02532 -0.00331
O2 0.01248 0.19538 -0.00896
O3 -0.00648 -0.17722 0.00042
O4 0.00521 -0.01996 0.00500
O5 0.00233 -0.16451 -0.00668
O6 -0.00223 0.16689 0.00642
O7 -0.00512 0.01899 -0.00784
O8 -0.02255 0.17580 0.01414
O9 0.02643 -0.20007 -0.02240
O10 -0.00163 -0.01519 -0.01399
O11 0.00301 -0.16697 -0.00827
O12 -0.00286 0.16488 0.00946
O13 0.00220 0.02466 0.01109
O14 -0.02038 0.17480 0.01685
O15 -0.00319 -0.17607 0.00361
O16 0.00708 -0.02768 0.00474
O17 0.00280 -0.16607 -0.01012
O18 -0.00178 0.16589 0.00412
O19 0.00054 0.01756 0.01076
O20 0.01054 0.19661 -0.01031
O21 0.02433 -0.20136 -0.02435
O22 -0.00198 -0.02228 -0.00988
O23 0.00199 -0.16531 -0.00474
O24 -0.00295 0.16566 0.01153
Fe1 0.00246 -0.13788 0.00747
Fe2 -0.01475 0.13116 0.01125
Fe3 -0.00009 -0.00138 -0.00059
Fe4 0.00419 -0.13052 0.00611
Fe5 -0.00004 -0.00009 -0.00161
Fe6 -0.01790 0.13748 0.01378
Fe7 0.00002 -0.00007 0.00093
Fe8 -0.00008 0.00115 0.00009
Ni1 0.00062 0.00487 -0.00022
Ni2 -0.00708 0.07518 -0.00102
Ni3 -0.00130 -0.00448 0.00110
Ni4 0.00877 -0.07616 -0.00607
Ni5 0.01385 -0.00007 0.01420
Ni6 0.00832 -0.07020 -0.00513
Ni7 -0.00687 0.08046 -0.00080
Ni8 -0.01512 0.00008 -0.01078
Cu1 0.00175 0.00218 -0.01594
Cu2 -0.00113 0.00117 0.01789
Cu3 -0.00216 -0.00013 0.01664
Cu4 0.00255 -0.00269 -0.01626
Cu5 -0.00106 -0.00092 0.01502
Cu6 -0.00131 0.00149 0.01680
Cu7 0.00172 0.00275 -0.01484
Cu8 0.00185 -0.00293 -0.01536

strain xz +2%
stress 0.2479 -0.3742 -0.0663 -0.0030 1.5981 -0.0013
ε∞ 5.956178 6.071468 5.265956 -0.000953 -0.012533 -0.021504
O1 -0.02802 0.00449 0.00635
O2 -0.16723 -0.01862 0.01904
O3 0.18230 0.00949 -0.00050
O4 0.01443 -0.00453 0.00431
O5 0.16174 0.00095 -0.00945
O6 -0.16477 -0.00076 0.00605
O7 -0.02041 0.00490 0.00566
O8 -0.18403 0.02169 0.00147
O9 0.17321 -0.02320 -0.01717
O10 0.01851 0.00284 -0.00501
O11 0.16510 -0.00021 -0.00724
O12 -0.16190 0.00012 0.01016
O13 -0.02043 -0.00352 -0.00206
O14 -0.18568 0.01953 0.00219
O15 0.18421 0.00691 -0.00171
O16 0.02046 -0.00525 0.00120
O17 0.16376 -0.00029 -0.00800
O18 -0.16370 -0.00107 0.00690
O19 -0.01276 -0.00170 -0.00504
O20 -0.16614 -0.01666 0.01718
O21 0.17150 -0.02057 -0.01517
O22 0.02417 0.00323 -0.00655
O23 0.16266 0.00114 -0.00805
O24 -0.16265 0.00048 0.00866
Fe1 0.12646 0.00016 -0.00809
Fe2 -0.11295 0.01134 0.00633
Fe3 0.00127 0.00005 0.00041
Fe4 0.11762 -0.00159 -0.00764
Fe5 0.00015 0.00002 -0.00006
Fe6 -0.12113 0.01357 0.00606
Fe7 0.00004 -0.00003 -0.00011
Fe8 -0.00108 0.00005 -0.00034
Ni1 -0.02130 -0.00061 0.00865
Ni2 -0.06795 0.00422 -0.00077
Ni3 0.02132 0.00110 -0.00835
Ni4 0.06607 -0.00543 0.00124
Ni5 -0.00118 -0.01453 -0.00075
Ni6 0.06068 -0.00552 0.00151
Ni7 -0.07328 0.00441 -0.00127
Ni8 0.00161 0.01536 0.00107
Cu1 0.00017 -0.00244 0.00705
Cu2 0.00005 0.00190 0.00953
Cu3 -0.00131 0.00242 -0.00828
Cu4 0.00064 -0.00270 -0.00885
Cu5 -0.00064 0.00171 -0.00956
Cu6 -0.00036 0.00148 0.01057
Cu7 0.00043 -0.00181 0.00740
Cu8 0.00026 -0.00233 -0.00895

strain xz -2%
stress -0.3917 0.3021 -0.0619 0.0044 -1.6382 0.0016
ε∞ 6.014160 6.015486 5.264452 0.001059 -0.014167 -0.022585
O1 0.03085 -0.00422 -0.00752
O2 0.17292 0.01795 -0.00717
O3 -0.18925 -0.00976 -0.01108
O4 -0.01678 0.00425 -0.00440
O5 -0.16641 -0.00056 -0.00682
O6 0.17014 0.00022 0.01047
O7 0.02279 -0.00513 -0.00751
O8 0.19103 -0.02075 0.01030
O9 -0.17948 0.02206 0.00513
O10 -0.02027 -0.00366 0.00724
O11 -0.16977 -0.00020 -0.00930
O12 0.16640 0.00064 0.00612
O13 0.02330 0.00435 0.00261
O14 0.19187 -0.01807 0.00921
O15 -0.19068 -0.00706 -0.00967
O16 -0.02314 0.00543 -0.00173
O17 -0.16902 0.00007 -0.00817
O18 0.16938 0.00038 0.00935
O19 0.01535 0.00243 0.00490
O20 0.17158 0.01570 -0.00527
O21 -0.17741 0.01950 0.00322
O22 -0.02657 -0.00370 0.00821
O23 -0.16769 -0.00086 -0.00843
O24 0.16767 0.00041 0.00773
Fe1 -0.13476 -0.00070 0.01007
Fe2 0.12043 -0.01034 -0.00897
Fe3 -0.00138 -0.00017 -0.00117
Fe4 -0.12596 0.00094 0.00992
Fe5 -0.00024 -0.00003 0.00023
Fe6 0.12880 -0.01307 -0.00827
Fe7 -0.00005 0.00001 -0.00014
Fe8 0.00111 0.00004 0.00106
Ni1 0.02222 0.00058 -0.00666
Ni2 0.07307 -0.00396 -0.00031
Ni3 -0.02239 -0.00111 0.00611
Ni4 -0.07111 0.00513 -0.00019
Ni5 0.00101 0.01447 0.00062
Ni6 -0.06539 0.00552 -0.00023
Ni7 0.07899 -0.00425 0.00043
Ni8 -0.00157 -0.01523 -0.00124
Cu1 -0.00039 0.00170 -0.00726
Cu2 -0.00051 0.00007 -0.00961
Cu3 0.00063 -0.00157 0.00841
Cu4 0.00037 0.00137 0.00909
Cu5 0.00150 -0.00168 0.00965
Cu6 -0.00113 0.00031 -0.01060
Cu7 -0.00011 0.00164 -0.00759
Cu8 -0.00002 0.00109 0.00922

strain xy +2%
stress -0.0488 -0.0455 -0.0399 -0.3373 0.0188 1.7772
ε∞ 5.985016 6.042891 5.264558 0.020995 -0.012928 -0.011045
O1 0.01426 0.04245 0.00230
O2 0.02354 0.12462 -0.00794
O3 -0.01887 -0.09461 -0.00052
O4 -0.01447 -0.02419 -0.00413
O5 0.00240 -0.04448 -0.00016
O6 -0.00221 0.04602 0.00215
O7 0.00881 0.04286 0.00100
O8 -0.02930 0.09744 0.01591
O9 0.03529 -0.12706 -0.02377
O10 0.01656 -0.04274 0.00126
O11 0.00230 -0.04636 -0.00484
O12 -0.00241 0.04527 0.00549
O13 -0.01071 0.02540 0.00217
O14 -0.02736 0.09510 0.01366
O15 -0.01625 -0.09195 -0.00230
O16 -0.00955 -0.02630 -0.00302
O17 0.00282 -0.04615 -0.00493
O18 -0.00106 0.04588 0.00172
O19 -0.01691 0.02434 0.00215
O20 0.02059 0.12556 -0.00607
O21 0.03228 -0.12788 -0.02210
O22 0.02008 -0.04341 0.00383
O23 0.00137 -0.04448 0.00011
O24 -0.00315 0.04507 0.00594
Fe1 -0.00843 -0.17848 -0.00710
Fe2 -0.02239 0.17001 0.00642
Fe3 -0.00044 -0.00086 -0.00078
Fe4 -0.00759 -0.17217 -0.00751
Fe5 -0.00161 -0.00095 -0.00130
Fe6 -0.02468 0.17570 0.00715
Fe7 0.00160 0.00079 0.00003
Fe8 0.00030 0.00049 -0.00038
Ni1 0.00120 0.00311 -0.00022
Ni2 0.00358 0.09087 0.01402
Ni3 -0.00187 -0.00283 0.00087
Ni4 0.01409 -0.09364 0.00005
Ni5 0.00691 -0.00090 -0.00515
Ni6 0.01311 -0.08839 -0.00030
Ni7 0.00387 0.09538 0.01393
Ni8 -0.00833 0.00122 0.00645
Cu1 0.00078 0.00152 -0.00838
Cu2 -0.00047 -0.00066 0.00672
Cu3 -0.00082 0.00213 0.00750
Cu4 0.00164 -0.00261 -0.00781
Cu5 -0.00008 0.00166 0.00685
Cu6 -0.00092 -0.00067 0.00610
Cu7 0.00114 0.00157 -0.00783
Cu8 0.00131 -0.00250 -0.00724

strain xy -2%
stress -0.0759 -0.0307 -0.0166 0.3382 0.0217 -1.7777
ε∞ 5.990018 6.044537 5.266526 -0.020849 -0.012508 -0.033168
O1 -0.01585 -0.04231 -0.00100
O2 -0.03079 -0.12654 0.01612
O3 0.02509 0.09522 -0.00696
O4 0.01489 0.02403 0.00255
O5 0.00316 0.04479 -0.00637
O6 -0.00283 -0.04647 0.00496
O7 -0.01014 -0.04306 -0.00005
O8 0.02300 -0.09545 -0.00811
O9 -0.02795 0.12462 0.01576
O10 -0.01509 0.04262 -0.00226
O11 0.00345 0.04597 -0.00228
O12 -0.00336 -0.04449 0.00114
O13 0.01039 -0.02486 -0.00012
O14 0.02021 -0.09285 -0.00631
O15 0.02296 0.09240 -0.00485
O16 0.01020 0.02635 0.00109
O17 0.00214 0.04583 -0.00182
O18 -0.00348 -0.04654 0.00510
O19 0.01695 -0.02370 -0.00054
O20 -0.02804 -0.12761 0.01426
O21 -0.02468 0.12570 0.01416
O22 -0.01868 0.04340 -0.00533
O23 0.00403 0.04480 -0.00690
O24 -0.00229 -0.04410 0.00082
Fe1 0.01429 0.17809 -0.00030
Fe2 0.01710 -0.16921 0.00091
Fe3 0.00018 0.00071 0.00018
Fe4 0.01277 0.17160 0.00026
Fe5 0.00153 0.00038 0.00141
Fe6 0.01891 -0.17526 0.00047
Fe7 -0.00161 -0.00027 -0.00026
Fe8 -0.00010 -0.00040 0.00089
Ni1 -0.00151 -0.00315 0.00043
Ni2 -0.00764 -0.09038 -0.00924
Ni3 0.00205 0.00281 -0.00130
Ni4 -0.01046 0.09367 -0.00523
Ni5 -0.00699 -0.00011 0.00487
Ni6 -0.00953 0.08851 -0.00478
Ni7 -0.00782 -0.09481 -0.00909
Ni8 0.00835 -0.00019 -0.00645
Cu1 -0.00083 -0.00235 0.00848
Cu2 -0.00008 0.00263 -0.00670
Cu3 0.00023 -0.00122 -0.00746
Cu4 -0.00075 0.00115 0.00769
Cu5 0.00096 -0.00154 -0.00687
Cu6 -0.00062 0.00248 -0.00603
Cu7 -0.00065 -0.00185 0.00797
Cu8 -0.00118 0.00112 0.00715
```

For the strain xx, ε∞ xx has the slope (5.977389 − 5.995262)/0.02 = -0.8937. The slope of the inverse is −ε∞⁻¹ (slope) ε∞⁻¹. Here and for the indices, ε∞ is the unstrained one of the permittivity's run, from a mesh of 4×4×2, whose xx, yy, zz, yz, xz and xy are 6.0454, 6.0857, 5.2952, 0.0003, -0.0252, -0.0209. With the light's pairs xx, yy, zz, yz, xz and xy as rows and the strains as columns, and averaged over the symmetry, p with the atoms held is:

```
 0.025   0.047   0.105   0.002   0.040   0.003
 0.054   0.022   0.110   0.000  -0.038   0.001
 0.057   0.052   0.008   0.002  -0.001   0.002
 0.000   0.000   0.003  -0.002   0.002  -0.033
 0.037  -0.033   0.001   0.002  -0.001   0.000
 0.000  -0.002  -0.002  -0.041  -0.001  -0.015
```

The strain's forces shift the atoms by the inverse of the force constants times those forces, and the Raman tensors turn the shifts into a further change of ε∞, 4π/V times their product. That adds:

```
 0.006   0.043  -0.005  -0.001  -0.033   0.001
 0.043   0.020   0.002  -0.001   0.026  -0.001
 0.049   0.058  -0.027  -0.002  -0.002  -0.001
 0.001  -0.001   0.000   0.021   0.000  -0.002
 0.002  -0.002   0.000   0.000   0.019  -0.001
 0.001   0.000  -0.001   0.027   0.000  -0.010
```

So the whole tensor is:

```
 0.031   0.090   0.101   0.001   0.007   0.004
 0.097   0.042   0.113   0.000  -0.012   0.000
 0.105   0.110  -0.019   0.000  -0.003   0.001
 0.001  -0.001   0.003   0.019   0.001  -0.034
 0.039  -0.036   0.001   0.001   0.018   0.000
 0.001  -0.003  -0.002  -0.014  -0.001  -0.026
```

The strain zz was repeated from a mesh of 4×4×2, which returned these values of ε∞ for its two senses:

```
6.006410 6.045209 5.296250 -0.000554 -0.024759 -0.020033
6.089390 6.131312 5.301651 0.001241 -0.025665 -0.021868
```

Its largest entry is p₂₃ = 0.113. The tests of the frequencies move the ions' part by up to 0.0002, and an error of 4% in every Raman tensor, half of the largest change that the finer mesh made in a tensor's square, by up to 0.0025. That repeat moves its column by up to 0.0081. In quadrature, and rounded up, that is ±0.009. The cutoff and the size of the strains weren't tested.

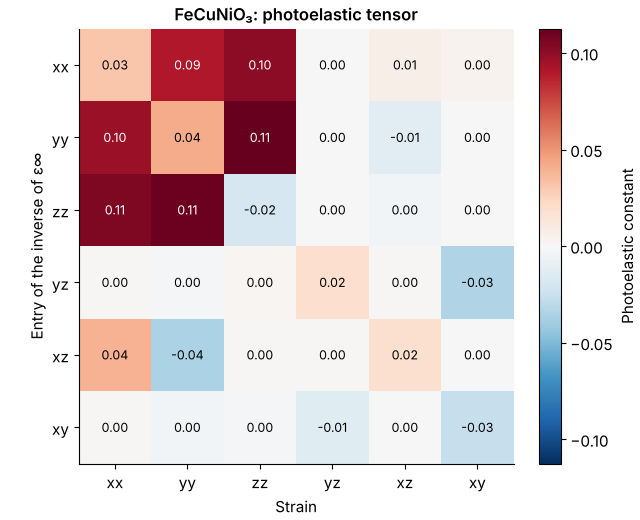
The photoelastic constants of ordering F1-4 (P1), with the atoms free: the change of each entry of the inverse of ε∞ for each strain.

The same stresses and forces give the elastic constants in GPa, with the atoms free:

```
254.8  103.2  114.8   -0.1    0.4    0.7
103.2  251.9  115.3   -0.2   -0.1    0.3
114.8  115.3  392.7   -0.1    0.4   -0.5
 -0.1   -0.2   -0.1   14.6   -0.1   -0.2
  0.4   -0.1    0.4   -0.1   14.5    0.0
  0.7    0.3   -0.5   -0.2    0.0   75.7
```

Their inverse gives the strains for a pressure of 1 GPa as -0.2424, -0.2467, -0.1113, -0.0049, 0.0089, 0.0025%. Through p, ε∞ then changes by 0.01497, 0.01719 and 0.01420 along x, y and z, and over 2n that is 0.00304, 0.00348 and 0.00309 in the index for each GPa.

Sound bends light in proportion to n⁶p²/ρv³. The density ρ is 5831 kg/m³, and the speed v of a compression along each axis, taken as √(C/ρ) with that axis's own constant, is 6610, 6573 and 8207 m/s. With the light's polarisation as rows and the sound's direction as columns, the figures in 10⁻¹⁵ s³/kg are:

```
0.13  1.09  0.70
1.26  0.23  0.89
0.98  1.09  0.02
```

That leaves out the coupling to shear waves along an axis of low symmetry.

The error bars are numerical, and rounded up. They leave out the functional's own error, which is usually the larger, and all effects of temperature.

```
Our DFT code, r²SCAN+rVV10+U with spin, the stress and forces of a strained cell: 48 atoms (P1 at rest), 5×5×2 k-points, 500 eV, 66 s (median of 12 runs) on one NVIDIA GB200 GPU
Our DFT code, HSE06 with spin, ε∞ of a strained cell: 48 atoms (P1 at rest), 3×3×1 k-points, 500 eV, 5.0 min (median of 12 runs) on one NVIDIA GB200 GPU
Our DFT code, HSE06 with spin, ε∞ of a strained cell, from a finer mesh: 48 atoms (P1 at rest), 4×4×2 k-points, 500 eV, 8.7 min (median of 2 runs) on one NVIDIA GB200 GPU
```
